# Local structure and the atoms' vibrations: Ti2Sn3S7O28, polymorph F2

The nominal charges in Ti2Sn3S7O28 are Ti +4, Sn +2, S +6 and O -2.

The phonons here are calculated in the learned interatomic potential that was used for the structure search.

Total scattering and X-ray absorption fine structure see distances between atoms, blurred by vibration. Neighbours tend to move together, so the blur is less than their separate motions would give. For two atoms joined by the unit vector d, the mean square relative displacement is σ² = d·U₁·d + d·U₂·d − 2⟨(d·u₁)(d·u₂)⟩, where U is an atom's own mean square displacement and the last term is summed over all the phonons with their phases.

Polymorph F2's values are those of ordering F2-1 (P1, 40 atoms) alone. It stands for 100% of the weight at 300 K, which is its own and that of any other orderings that weren't calculated and are assigned to it. It is periodic, so disorder among the sites isn't included.

## Polymorph F2

The phonons are the learned potential's, from a supercell of 2800 atoms and a mesh of 12×6×6 wave vectors. Distances are those of its static structure, with no thermal expansion.

### Near contacts

Each row is a set of contacts that symmetry makes equal, in the first shell of its two elements. Two elements are listed if their shortest distance is within 1.25 times the larger of their nearest-neighbour distances. A shell ends at the widest gap in their distances that begins within 1.35 times the shortest. σ² is in Å². The last column is the share of the two atoms' separate motion at 300 K that their moving together removes.

| Pair | Length (Å) | In the primitive cell | σ² at 20 K | σ² at 100 K | σ² at 200 K | σ² at 300 K | σ² at 450 K | σ² at 600 K | Correlation |
| --- | --- | --- | --- | --- | --- | --- | --- | --- | --- |
| S–O | 1.419 | 1 | 0.0012 | 0.0012 | 0.0012 | 0.0012 | 0.0013 | 0.0013 | 94% |
| S–O | 1.420 | 1 | 0.0012 | 0.0012 | 0.0012 | 0.0012 | 0.0013 | 0.0013 | 96% |
| S–O | 1.429 | 1 | 0.0013 | 0.0013 | 0.0013 | 0.0013 | 0.0013 | 0.0014 | 95% |
| S–O | 1.436 | 1 | 0.0013 | 0.0013 | 0.0013 | 0.0013 | 0.0013 | 0.0014 | 98% |
| S–O | 1.437 | 1 | 0.0013 | 0.0013 | 0.0013 | 0.0013 | 0.0013 | 0.0014 | 98% |
| S–O | 1.442 | 1 | 0.0013 | 0.0013 | 0.0013 | 0.0014 | 0.0014 | 0.0015 | 93% |
| S–O | 1.448 | 1 | 0.0013 | 0.0013 | 0.0014 | 0.0014 | 0.0014 | 0.0016 | 94% |
| S–O | 1.448 | 1 | 0.0013 | 0.0013 | 0.0013 | 0.0013 | 0.0014 | 0.0015 | 94% |
| S–O | 1.465 | 1 | 0.0014 | 0.0014 | 0.0014 | 0.0014 | 0.0015 | 0.0017 | 90% |
| S–O | 1.465 | 1 | 0.0014 | 0.0014 | 0.0014 | 0.0015 | 0.0016 | 0.0017 | 94% |
| S–O | 1.472 | 1 | 0.0015 | 0.0015 | 0.0015 | 0.0015 | 0.0016 | 0.0018 | 94% |
| S–O | 1.473 | 1 | 0.0014 | 0.0014 | 0.0015 | 0.0015 | 0.0016 | 0.0018 | 93% |
| S–O | 1.474 | 1 | 0.0015 | 0.0015 | 0.0015 | 0.0015 | 0.0016 | 0.0018 | 94% |
| S–O | 1.476 | 1 | 0.0015 | 0.0015 | 0.0015 | 0.0015 | 0.0016 | 0.0018 | 93% |
| S–O | 1.477 | 1 | 0.0015 | 0.0015 | 0.0015 | 0.0015 | 0.0016 | 0.0018 | 91% |
| S–O | 1.479 | 1 | 0.0015 | 0.0015 | 0.0015 | 0.0015 | 0.0017 | 0.0018 | 94% |
| S–O | 1.480 | 1 | 0.0015 | 0.0015 | 0.0015 | 0.0016 | 0.0017 | 0.0019 | 94% |
| S–O | 1.484 | 1 | 0.0015 | 0.0015 | 0.0015 | 0.0016 | 0.0017 | 0.0019 | 93% |
| S–O | 1.487 | 1 | 0.0015 | 0.0015 | 0.0015 | 0.0016 | 0.0017 | 0.0019 | 92% |
| S–O | 1.488 | 1 | 0.0015 | 0.0015 | 0.0015 | 0.0016 | 0.0017 | 0.0019 | 92% |
| S–O | 1.489 | 1 | 0.0015 | 0.0015 | 0.0015 | 0.0016 | 0.0017 | 0.0019 | 94% |
| S–O | 1.490 | 1 | 0.0015 | 0.0015 | 0.0015 | 0.0016 | 0.0017 | 0.0019 | 93% |
| S–O | 1.495 | 1 | 0.0016 | 0.0016 | 0.0016 | 0.0016 | 0.0018 | 0.0020 | 92% |
| S–O | 1.500 | 1 | 0.0015 | 0.0015 | 0.0016 | 0.0016 | 0.0017 | 0.0019 | 91% |
| S–O | 1.515 | 1 | 0.0016 | 0.0016 | 0.0016 | 0.0017 | 0.0018 | 0.0020 | 91% |
| S–O | 1.519 | 1 | 0.0016 | 0.0016 | 0.0017 | 0.0017 | 0.0019 | 0.0021 | 93% |
| Ti–O | 1.695 | 1 | 0.0016 | 0.0016 | 0.0017 | 0.0017 | 0.0019 | 0.0022 | 91% |
| Ti–O | 1.725 | 1 | 0.0017 | 0.0017 | 0.0017 | 0.0018 | 0.0021 | 0.0024 | 89% |
| Ti–O | 1.921 | 1 | 0.0023 | 0.0024 | 0.0027 | 0.0032 | 0.0041 | 0.0050 | 85% |
| Ti–O | 1.971 | 1 | 0.0026 | 0.0027 | 0.0032 | 0.0038 | 0.0050 | 0.0063 | 78% |
| Ti–O | 1.973 | 1 | 0.0026 | 0.0027 | 0.0031 | 0.0037 | 0.0048 | 0.0061 | 82% |
| Ti–O | 1.978 | 1 | 0.0028 | 0.0028 | 0.0033 | 0.0039 | 0.0051 | 0.0064 | 86% |
| Ti–O | 2.001 | 1 | 0.0029 | 0.0030 | 0.0035 | 0.0043 | 0.0056 | 0.0071 | 83% |
| Ti–O | 2.008 | 1 | 0.0028 | 0.0029 | 0.0035 | 0.0042 | 0.0056 | 0.0070 | 82% |
| Ti–O | 2.010 | 1 | 0.0029 | 0.0030 | 0.0035 | 0.0042 | 0.0055 | 0.0070 | 84% |
| Ti–O | 2.022 | 1 | 0.0026 | 0.0027 | 0.0033 | 0.0041 | 0.0054 | 0.0068 | 76% |
| Ti–O | 2.027 | 1 | 0.0029 | 0.0030 | 0.0036 | 0.0045 | 0.0060 | 0.0076 | 76% |
| Ti–O | 2.165 | 1 | 0.0032 | 0.0036 | 0.0047 | 0.0061 | 0.0084 | 0.0108 | 70% |
| Sn–O | 1.982 | 1 | 0.0019 | 0.0020 | 0.0022 | 0.0025 | 0.0031 | 0.0038 | 84% |
| Sn–O | 2.003 | 1 | 0.0019 | 0.0020 | 0.0023 | 0.0026 | 0.0034 | 0.0042 | 84% |
| Sn–O | 2.003 | 1 | 0.0020 | 0.0020 | 0.0022 | 0.0026 | 0.0033 | 0.0040 | 89% |
| Sn–O | 2.036 | 1 | 0.0022 | 0.0022 | 0.0025 | 0.0030 | 0.0038 | 0.0047 | 86% |
| Sn–O | 2.086 | 1 | 0.0024 | 0.0026 | 0.0031 | 0.0038 | 0.0051 | 0.0065 | 84% |
| Sn–O | 2.105 | 1 | 0.0025 | 0.0026 | 0.0033 | 0.0041 | 0.0056 | 0.0071 | 81% |
| Sn–O | 2.128 | 1 | 0.0025 | 0.0027 | 0.0034 | 0.0044 | 0.0059 | 0.0075 | 84% |
| Sn–O | 2.209 | 1 | 0.0030 | 0.0034 | 0.0046 | 0.0060 | 0.0084 | 0.0108 | 82% |
| Sn–O | 2.237 | 1 | 0.0032 | 0.0038 | 0.0053 | 0.0071 | 0.0100 | 0.0130 | 76% |
| Sn–O | 2.274 | 1 | 0.0035 | 0.0043 | 0.0063 | 0.0086 | 0.0123 | 0.0161 | 70% |
| Sn–O | 2.311 | 1 | 0.0039 | 0.0048 | 0.0070 | 0.0096 | 0.0137 | 0.0179 | 66% |
| Sn–O | 2.326 | 1 | 0.0038 | 0.0050 | 0.0079 | 0.0110 | 0.0159 | 0.0209 | 66% |
| Sn–O | 2.528 | 1 | 0.0051 | 0.0072 | 0.0116 | 0.0165 | 0.0241 | 0.0318 | 50% |

Where a shell is narrow, a measurement sees its thermal σ² and the static variance of its lengths added together. By kind, and split at any gap of over 0.2 Å, these are:

| Pair | Contacts in the primitive cell | Mean length (Å) | Static variance (Å²) | Thermal σ² at 20 K (Å²) | At 300 K | Range of lengths (Å) | Range of σ² at 300 K |
| --- | --- | --- | --- | --- | --- | --- | --- |
| S–O | 26 | 1.469 | 0.0007 | 0.0014 | 0.0015 | 1.419 to 1.519 | 0.0012 to 0.0017 |
| Ti–O | 12 | 1.958 | 0.0154 | 0.0026 | 0.0038 | 1.695 to 2.165 | 0.0017 to 0.0061 |
| Sn–O from 1.98 Å | 12 | 2.142 | 0.0145 | 0.0027 | 0.0054 | 1.982 to 2.326 | 0.0025 to 0.0110 |
| Sn–O from 2.53 Å | 1 | 2.528 | 0.0000 | 0.0051 | 0.0165 | 2.528 to 2.528 | 0.0165 to 0.0165 |

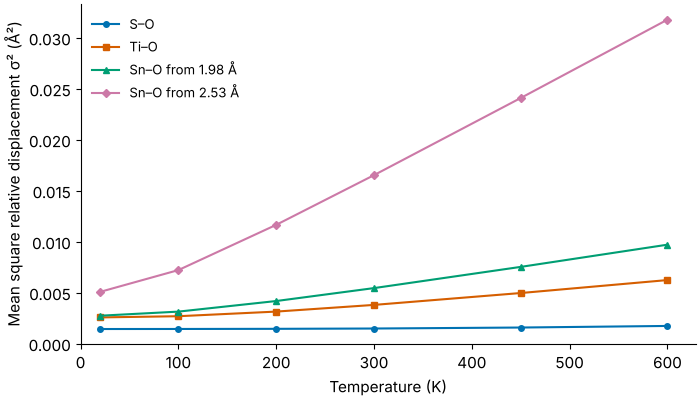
The mean σ² of each kind of near contact in F2. A stiff bond has a small value that rises slowly.

### Pair distribution

Every pair within 13.5 Å adds a Gaussian of variance σ² at its distance. With ρᵢⱼ(r) the pairs of two elements per Å and per atom, each counted from both of its atoms, ρ the atoms per Å³ and w an element's weight, G(r) = Σ wᵢ·wⱼ·ρᵢⱼ(r)/(⟨w⟩²·r) − 4πr·ρ. Here ρ = 1/13.695. For X-rays w is taken as the atomic number, and for neutrons it is the natural element's scattering length in pymatgen's table. That length is negative for Ti, whose pairs with the other elements give negative peaks. At 300 K, in 1/Å²:

| r (Å) | X-rays | neutrons |
| --- | --- | --- |
| 1.20 | −1.10 | −1.10 |
| 1.30 | −1.19 | −1.19 |
| 1.40 | 0.74 | 0.66 |
| 1.50 | 2.92 | 2.75 |
| 1.60 | −1.33 | −1.39 |
| 1.70 | −1.05 | −1.99 |
| 1.80 | −1.55 | −1.74 |
| 1.90 | −0.87 | −2.07 |
| 2.00 | 1.39 | −1.59 |
| 2.10 | 0.12 | −1.23 |
| 2.20 | −0.68 | −1.26 |
| 2.30 | −0.66 | 0.43 |
| 2.40 | 0.06 | 5.06 |
| 2.50 | −1.42 | 0.38 |
| 2.60 | −1.81 | −0.69 |
| 2.70 | −1.53 | 0.66 |
| 2.80 | −1.41 | 1.11 |
| 2.90 | −1.47 | 0.74 |
| 3.00 | −1.48 | 0.32 |
| 3.10 | −0.77 | 0.08 |
| 3.20 | 0.85 | 0.06 |
| 3.30 | 1.85 | −0.09 |
| 3.40 | 1.65 | −0.43 |
| 3.50 | 1.18 | −0.75 |
| 3.60 | 0.39 | −0.81 |
| 3.70 | 0.48 | −0.84 |
| 3.80 | −0.12 | −0.69 |
| 3.90 | −0.28 | −0.45 |
| 4.00 | −0.18 | −0.38 |
| 4.10 | −0.11 | −0.51 |
| 4.20 | 0.19 | −0.63 |
| 4.30 | 0.52 | −0.47 |
| 4.40 | 0.22 | −0.18 |
| 4.50 | 0.00 | 0.19 |
| 4.60 | −0.24 | 0.39 |
| 4.70 | 0.00 | 0.79 |
| 4.80 | 0.89 | 1.54 |
| 4.90 | 1.95 | 2.13 |
| 5.00 | 2.02 | 1.86 |
| 5.10 | 1.19 | 1.27 |
| 5.20 | 0.28 | 0.81 |
| 5.30 | −0.38 | 0.29 |
| 5.40 | −0.73 | −0.30 |
| 5.50 | −0.98 | −0.70 |
| 5.60 | −1.17 | −0.88 |
| 5.70 | −1.38 | −0.95 |
| 5.80 | −1.38 | −0.95 |
| 5.90 | −1.20 | −0.87 |
| 6.00 | −0.90 | −0.71 |
| 6.10 | −0.42 | −0.52 |
| 6.20 | −0.14 | −0.34 |
| 6.30 | −0.05 | 0.03 |
| 6.40 | 0.28 | 0.27 |
| 6.50 | 0.57 | 0.22 |
| 6.60 | 0.26 | 0.01 |
| 6.70 | −0.06 | −0.25 |
| 6.80 | −0.11 | −0.48 |
| 6.90 | −0.28 | −0.55 |
| 7.00 | −0.50 | −0.43 |
| 7.10 | −0.36 | −0.17 |
| 7.20 | 0.08 | 0.12 |
| 7.30 | 0.32 | 0.41 |
| 7.40 | 0.21 | 0.55 |
| 7.50 | 0.08 | 0.45 |
| 7.60 | 0.18 | 0.29 |
| 7.70 | 0.50 | 0.33 |
| 7.80 | 0.84 | 0.50 |
| 7.90 | 1.00 | 0.55 |
| 8.00 | 1.12 | 0.41 |

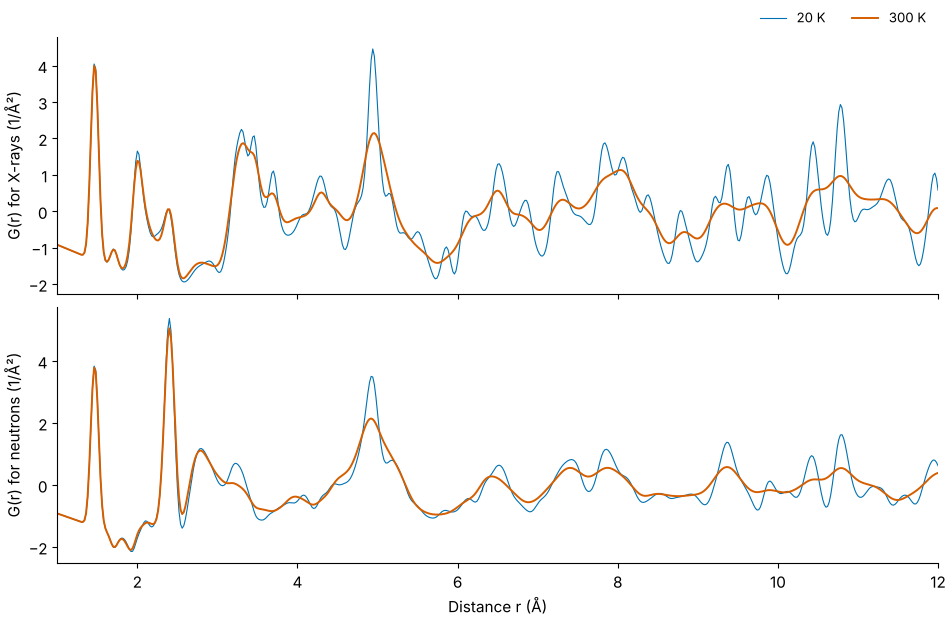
The reduced pair distribution function of F2 at 20 and 300 K, weighted for X-rays and for neutrons. The peaks' widths come from harmonic vibration alone, with no instrument's blur.

### Kinetic energies and isotopes

An atom's kinetic energy K is half of its share of every mode's energy, and its mean force constant is its mass times its mean square angular frequency. K exceeds the classical 3kT/2 by an amount that, when hot, goes as the force constant over the mass, so among one element's sites the stiffest draws the heavy isotopes most. Modes too soft to count elsewhere are given their classical energy here. For a nominal isotope one unit heavier than the element's mean mass m, whether or not it has one, ln β = (K/kT − 3/2)/(m + 1), to first order in the mass. For the first site below at 300 K that is (63.814/25.852 − 1.5)/(16.00 + 1) = 56.97×10⁻³. Between two phases at equilibrium the difference of their 1000 ln β is the vibrational part of the fractionation, per thousand. In the heaviest elements the nucleus's size matters more.

| Element | Atoms | Nearest neighbour (Å) | K at 20 K (meV) | K at 300 K | K at 600 K | Force constant (N/m) | 1000 ln β at 300 K | At 600 K |
| --- | --- | --- | --- | --- | --- | --- | --- | --- |
| O | 1 | 1.420 | 48.224 | 63.814 | 93.210 | 446 | 56.97 | 17.81 |
| O | 1 | 1.465 | 49.156 | 62.739 | 92.001 | 400 | 54.52 | 16.43 |
| O | 1 | 1.419 | 49.082 | 63.793 | 93.183 | 445 | 56.92 | 17.78 |
| O | 1 | 1.487 | 50.561 | 62.626 | 91.601 | 384 | 54.27 | 15.98 |
| O | 1 | 1.442 | 48.115 | 62.491 | 92.018 | 404 | 53.96 | 16.45 |
| O | 1 | 1.472 | 47.271 | 61.113 | 90.820 | 364 | 50.82 | 15.09 |
| O | 1 | 1.500 | 49.659 | 62.497 | 91.598 | 385 | 53.97 | 15.98 |
| O | 1 | 1.448 | 48.556 | 62.345 | 91.836 | 397 | 53.63 | 16.25 |
| O | 1 | 1.479 | 46.155 | 60.461 | 90.364 | 351 | 49.34 | 14.57 |
| O | 1 | 1.465 | 45.084 | 60.414 | 90.506 | 357 | 49.23 | 14.73 |
| O | 1 | 1.473 | 51.791 | 63.567 | 92.284 | 405 | 56.41 | 16.76 |
| O | 1 | 1.429 | 47.379 | 62.736 | 92.371 | 418 | 54.52 | 16.86 |
| O | 1 | 1.495 | 48.833 | 61.423 | 90.805 | 361 | 51.53 | 15.07 |
| O | 1 | 1.489 | 48.928 | 62.294 | 91.528 | 384 | 53.51 | 15.90 |
| O | 1 | 1.488 | 47.952 | 61.616 | 91.077 | 371 | 51.97 | 15.38 |
| O | 1 | 1.484 | 48.412 | 61.415 | 90.889 | 364 | 51.51 | 15.17 |
| O | 1 | 1.519 | 49.796 | 61.957 | 91.046 | 366 | 52.75 | 15.35 |
| O | 1 | 1.490 | 49.271 | 61.939 | 91.193 | 373 | 52.70 | 15.52 |
| O | 1 | 1.477 | 49.226 | 62.150 | 91.438 | 381 | 53.18 | 15.79 |
| O | 1 | 1.480 | 47.667 | 60.862 | 90.561 | 355 | 50.25 | 14.80 |
| O | 1 | 1.515 | 49.414 | 61.532 | 90.790 | 359 | 51.78 | 15.06 |
| O | 1 | 1.476 | 51.220 | 63.359 | 92.143 | 400 | 55.94 | 16.60 |
| O | 1 | 1.448 | 49.745 | 63.369 | 92.509 | 417 | 55.96 | 17.01 |
| O | 1 | 1.474 | 50.068 | 62.776 | 91.784 | 390 | 54.61 | 16.19 |
| O | 1 | 1.695 | 40.158 | 55.062 | 86.863 | 250 | 37.05 | 10.59 |
| O | 1 | 1.725 | 45.547 | 58.169 | 88.624 | 297 | 44.13 | 12.59 |
| O | 1 | 1.436 | 38.025 | 59.047 | 90.434 | 369 | 46.12 | 14.65 |
| O | 1 | 1.437 | 36.527 | 58.799 | 90.301 | 365 | 45.56 | 14.50 |
| S | 1 | 1.419 | 65.029 | 75.166 | 100.135 | 1276 | 42.58 | 13.21 |
| S | 1 | 1.420 | 64.507 | 75.057 | 100.064 | 1271 | 42.45 | 13.17 |
| S | 1 | 1.442 | 65.009 | 75.004 | 99.897 | 1255 | 42.39 | 13.07 |
| S | 1 | 1.465 | 64.216 | 74.699 | 99.638 | 1236 | 42.03 | 12.92 |
| S | 1 | 1.429 | 65.263 | 75.404 | 100.303 | 1285 | 42.85 | 13.31 |
| S | 1 | 1.448 | 65.707 | 75.511 | 100.256 | 1276 | 42.98 | 13.28 |
| S | 1 | 1.436 | 36.963 | 58.740 | 90.391 | 742 | 23.36 | 7.51 |
| Ti | 1 | 1.695 | 31.364 | 49.027 | 83.183 | 444 | 8.11 | 2.23 |
| Ti | 1 | 1.725 | 32.791 | 49.763 | 83.565 | 474 | 8.70 | 2.38 |
| Sn | 1 | 1.982 | 18.900 | 43.120 | 79.852 | 442 | 1.40 | 0.37 |
| Sn | 1 | 2.128 | 9.901 | 40.043 | 78.209 | 125 | 0.41 | 0.11 |
| Sn | 1 | 2.237 | 9.183 | 39.777 | 78.073 | 99 | 0.32 | 0.08 |

## Limits

As a test, six supercells were drawn from the harmonic phonons' own distribution of displacements, with zero-point motion. This is the rms force that the harmonic constants miss in them, as a share of the whole, at the first of 100, 300 and 600 K where it passes 40%. The test's supercell is smaller than the phonons', and has harmonic constants of its own. A large share need not shift an element's mean frequency much.

| T (K) | All atoms of F2 | O | S | Ti | Sn |
| --- | --- | --- | --- | --- | --- |
| 600 | 53% | 57% | 49% | 31% | 36% |

The motion is harmonic, so the peaks are symmetric. These values have no error bar of their own. With the force constants interpolated between the supercell's own wave vectors, F2 has imaginary modes down to 0.48i THz, which are left out of any sum that meets them. At q = (−1/29, 2/29, 7/29) in the conventional cell's reciprocal axes, interpolation gives 0.48i THz, and a supercell that holds that wave vector gives 0.41 THz. So that mode is an artefact of the interpolation. False softness tends to overstate the atoms' thermal motion, and makes other values that hang on the lowest modes less sure. In F2 53% of the rms force at 600 K isn't harmonic, so its values at that temperature and above are rough. No separate long-range electric term is added to the phonons, so the splitting of longitudinal from transverse optical modes is missing at Γ and rough near it.
